# Permittivity and Born charges: Ba2AuF7, polymorph S1

The nominal charges in Ba2AuF7 are Ba +2, Au +3 and F -1.

## The electrons' response

A steady field polarises the electrons while the nuclei stay where they are. Density-functional perturbation theory gives that response, local fields included, here in r²SCAN in our DFT code, starting from a mesh of 4×3×2 k-points. The cell is the one that was relaxed for the vibrations, in r²SCAN+rVV10, and the axes are its Cartesian ones. The gap in this run is 2.28 eV.

It printed the following, with the sites numbered from 0 in the order F1, F2, F3, F4, F5, F6, F7, F8, F9, F10, F11, F12, F13, F14, Ba1, Ba2, Ba3, Ba4, Au1, Au2.

```
  ε∞ (high-frequency dielectric tensor):
        2.610871     0.000000     0.197256
        0.000000     2.687043    -0.000000
        0.197256    -0.000000     2.587584
  Born effective charges Z* (e; rows j = field, columns β = displacement):
    site 0:
        -1.35997   -0.00000    0.15375
         0.00000   -1.34501   -0.00000
         0.08435   -0.00000   -1.24252
    site 1:
        -1.31560    0.00000    0.03986
         0.00000   -1.22089    0.00000
        -0.05080    0.00000   -1.56476
    site 2:
        -1.27303   -0.00000   -0.12196
        -0.00000   -1.42375    0.00000
        -0.21879    0.00000   -1.40344
    site 3:
        -1.27303   -0.00000   -0.12196
        -0.00000   -1.42375    0.00000
        -0.21879    0.00000   -1.40344
    site 4:
        -1.35997   -0.00000    0.15375
         0.00000   -1.34501   -0.00000
         0.08435   -0.00000   -1.24252
    site 5:
        -0.96476   -0.42380   -0.29033
        -0.48427   -0.99254   -0.32064
        -0.28718   -0.29941   -0.88376
    site 6:
        -0.96476   -0.42380   -0.29033
        -0.48427   -0.99254   -0.32064
        -0.28718   -0.29941   -0.88376
    site 7:
        -0.85677    0.35411   -0.22978
         0.43607   -0.95233    0.33399
        -0.21584    0.27576   -0.77513
    site 8:
        -0.85677    0.35411   -0.22978
         0.43607   -0.95233    0.33399
        -0.21584    0.27576   -0.77513
    site 9:
        -0.96476    0.42380   -0.29033
         0.48427   -0.99254    0.32064
        -0.28718    0.29941   -0.88376
    site 10:
        -0.96476    0.42380   -0.29033
         0.48427   -0.99254    0.32064
        -0.28718    0.29941   -0.88376
    site 11:
        -1.31560    0.00000    0.03986
         0.00000   -1.22089    0.00000
        -0.05080    0.00000   -1.56476
    site 12:
        -0.85677   -0.35411   -0.22978
        -0.43607   -0.95233   -0.33399
        -0.21584   -0.27576   -0.77513
    site 13:
        -0.85677   -0.35411   -0.22978
        -0.43607   -0.95233   -0.33399
        -0.21584   -0.27576   -0.77513
    site 14:
         2.85091   -0.00000   -0.14304
        -0.00000    2.56789    0.00000
         0.05369   -0.00000    2.73198
    site 15:
         2.76024   -0.00000    0.08274
        -0.00000    2.59266   -0.00000
         0.28858   -0.00000    2.79888
    site 16:
         2.85091   -0.00000   -0.14304
        -0.00000    2.56789    0.00000
         0.05369   -0.00000    2.73198
    site 17:
         2.76024   -0.00000    0.08274
        -0.00000    2.59266   -0.00000
         0.28858   -0.00000    2.79888
    site 18:
         1.98050    0.00000    1.02888
         0.00000    2.71884   -0.00000
         0.84902   -0.00000    1.99765
    site 19:
         1.98050    0.00000    1.02888
         0.00000    2.71884   -0.00000
         0.84902   -0.00000    1.99765
  Z* charge neutrality: 1.173e-2 e pre-enforcement
  solved inside a basis spanned on kpoints, on 4×4×2 k-points, taken by the longest dipole's decay: ε∞ is read to err by 1.0e-2, Z* by 1.1e-1 e
```

From the change between its meshes, our DFT code puts the error of ε∞ at 0.01 and that of the charges at 0.11 e.

The principal values of the electronic permittivity ε∞ are 2.402, 2.687 and 2.797, with a mean of 2.628. Their square roots, 1.550, 1.639 and 1.672, are the refractive indices well below the gap and above the vibrations.

## Born charges

A Born charge Z*(αβ) is the dipole along α that appears for each Å that the atom moves along β, which is also the force along β in a field along α. The charges have to sum to zero over the cell. Our DFT code's raw ones missed that by 0.012 e, which it took off itself. The printed tensors come to the following in e, for one atom of each site:

| Site | Atoms | Mean | Principal values of the symmetric part |
| --- | --- | --- | --- |
| F1 | 2 | -1.316 | -1.43 -1.35 -1.17 |
| F2 | 2 | -1.367 | -1.56 -1.32 -1.22 |
| F3 | 2 | -1.367 | -1.52 -1.42 -1.16 |
| F6 | 4 | -0.947 | -1.66 -0.65 -0.52 |
| F8 | 4 | -0.861 | -1.50 -0.59 -0.49 |
| Ba1 | 2 | 2.717 | 2.57 2.72 2.87 |
| Ba2 | 2 | 2.717 | 2.59 2.59 2.97 |
| Au1 | 2 | 2.232 | 1.05 2.72 2.93 |

The mean Born charges are -1.10 on F (nominally -1), +2.72 on Ba (nominally +2) and +2.23 on Au (nominally +3). A Born charge differs from the ion's own charge because electrons shift along the bonds as their lengths change. The nominal charges are only those assumed for the formula, and needn't be the ions' own.

## The lattice's part

In a slow field the ions move too, along the modes that were calculated for the vibrations at Γ. A mode with the mass-weighted eigenvector e has the dipole p(α) = Σ Z*(αβ) e(β)/√m, summed over the atoms, and adds 4π(e²/4πε₀) p(α) p(β)/(V ω²) to the permittivity, where e²/4πε₀ = 14.400 eV Å.

For the mode that adds most, at 147 cm⁻¹ (Au), |p|² is 0.55162 e²/amu, ω² is 0.07961 eV/Å²/amu and V is 323.83 Å³. So it adds 4π × 14.400 × 0.55162/(323.83 × 0.07961) = 3.872 to the trace, or 1.291 to the mean. All the real modes that carry a dipole follow.

| cm⁻¹ | Symmetry | Dipole p (e/√amu) | Δε xx | yy | zz | yz | xz | xy | Mean |
| --- | --- | --- | --- | --- | --- | --- | --- | --- | --- |
| 61.1 | Au | 0.0000 -0.1395 0.0000 | 0.000 | 0.792 | 0.000 | 0.000 | 0.000 | 0.000 | 0.264 |
| 62.1 | Bu | -0.0117 0.0000 0.0934 | 0.005 | 0.000 | 0.344 | 0.000 | -0.043 | 0.000 | 0.116 |
| 91.9 | Bu | 0.1862 0.0000 0.0747 | 0.623 | 0.000 | 0.100 | 0.000 | 0.250 | 0.000 | 0.241 |
| 94.1 | Au | 0.0000 -0.1074 0.0000 | 0.000 | 0.198 | 0.000 | 0.000 | 0.000 | 0.000 | 0.066 |
| 104.0 | Bu | -0.0037 0.0000 0.0784 | 0.000 | 0.000 | 0.086 | 0.000 | -0.004 | 0.000 | 0.029 |
| 105.2 | Au | 0.0000 -0.1061 0.0000 | 0.000 | 0.155 | 0.000 | 0.000 | 0.000 | 0.000 | 0.052 |
| 117.3 | Bu | 0.1014 0.0000 0.0478 | 0.114 | 0.000 | 0.025 | 0.000 | 0.054 | 0.000 | 0.046 |
| 126.3 | Au | 0.0000 0.1145 0.0000 | 0.000 | 0.125 | 0.000 | 0.000 | 0.000 | 0.000 | 0.042 |
| 132.8 | Bu | 0.0214 0.0000 0.1156 | 0.004 | 0.000 | 0.115 | 0.000 | 0.021 | 0.000 | 0.040 |
| 147.1 | Au | 0.0000 0.7427 0.0000 | 0.000 | 3.872 | 0.000 | 0.000 | 0.000 | 0.000 | 1.291 |
| 159.7 | Bu | 0.3183 0.0000 0.0316 | 0.604 | 0.000 | 0.006 | 0.000 | 0.060 | 0.000 | 0.203 |
| 180.1 | Bu | 0.0417 0.0000 -0.3683 | 0.008 | 0.000 | 0.636 | 0.000 | -0.072 | 0.000 | 0.215 |
| 193.5 | Au | 0.0000 -0.0640 0.0000 | 0.000 | 0.017 | 0.000 | 0.000 | 0.000 | 0.000 | 0.006 |
| 204.8 | Au | 0.0000 -0.3774 0.0000 | 0.000 | 0.516 | 0.000 | 0.000 | 0.000 | 0.000 | 0.172 |
| 225.3 | Au | 0.0000 0.0964 0.0000 | 0.000 | 0.028 | 0.000 | 0.000 | 0.000 | 0.000 | 0.009 |
| 226.2 | Bu | -0.2624 0.0000 0.8165 | 0.205 | 0.000 | 1.981 | 0.000 | -0.637 | 0.000 | 0.728 |
| 234.3 | Bu | -0.5099 0.0000 0.0247 | 0.720 | 0.000 | 0.002 | 0.000 | -0.035 | 0.000 | 0.240 |
| 247.7 | Au | 0.0000 0.1534 0.0000 | 0.000 | 0.058 | 0.000 | 0.000 | 0.000 | 0.000 | 0.019 |
| 248.3 | Bu | 0.2489 0.0000 0.1888 | 0.153 | 0.000 | 0.088 | 0.000 | 0.116 | 0.000 | 0.080 |
| 264.0 | Bu | -0.2968 0.0000 -0.1590 | 0.192 | 0.000 | 0.055 | 0.000 | 0.103 | 0.000 | 0.082 |
| 274.6 | Bu | 0.3874 0.0000 0.3355 | 0.302 | 0.000 | 0.227 | 0.000 | 0.262 | 0.000 | 0.176 |
| 303.8 | Bu | -0.4730 0.0000 -0.0695 | 0.368 | 0.000 | 0.008 | 0.000 | 0.054 | 0.000 | 0.125 |
| 341.9 | Bu | 0.0446 0.0000 0.0187 | 0.003 | 0.000 | 0.000 | 0.000 | 0.001 | 0.000 | 0.001 |
| 541.5 | Au | 0.0000 0.2482 0.0000 | 0.000 | 0.032 | 0.000 | 0.000 | 0.000 | 0.000 | 0.011 |
| 578.1 | Bu | -0.2063 0.0000 -0.1891 | 0.019 | 0.000 | 0.016 | 0.000 | 0.018 | 0.000 | 0.012 |
| 580.0 | Au | 0.0000 0.7174 0.0000 | 0.000 | 0.233 | 0.000 | 0.000 | 0.000 | 0.000 | 0.078 |
| 610.2 | Bu | 0.4793 0.0000 0.4518 | 0.094 | 0.000 | 0.083 | 0.000 | 0.088 | 0.000 | 0.059 |

With ε∞, the static permittivity is:

```
6.025  0.000  0.434
0.000  8.711  0.000
0.434  0.000  6.360
```

Its principal values are 5.73, 6.66 and 8.71, with a mean of 7.03, of which the lattice gives 63%. It is the value at fixed cell shape, harmonic and at 0 K.

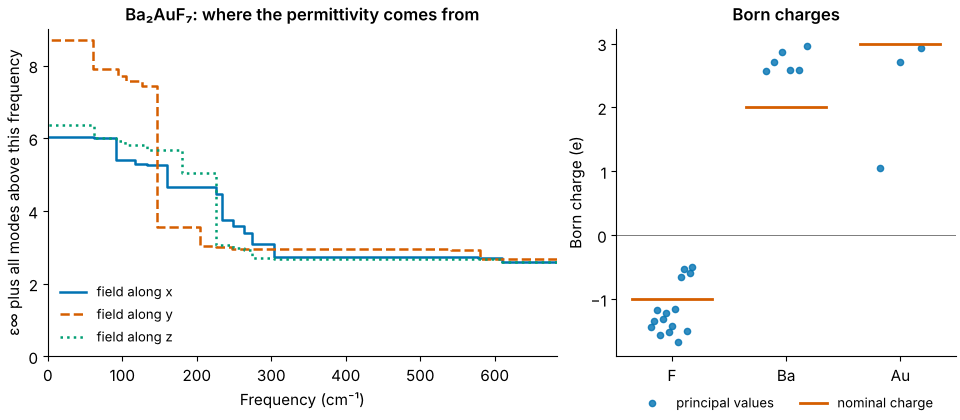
Left: the diagonal entries of the permittivity of polymorph S1 of Ba2AuF7, as ε∞ plus what each real polar mode adds, summed from the highest mode down, so that they reach the static values at zero frequency. Right: the three principal values of the Born charge of each site, by element.

## Longitudinal modes

A long longitudinal wave of polarisation carries its own field, which stiffens it. For a wave along the unit vector q, the dynamical matrix gains 4π(e²/4πε₀) (q·p)(q·p)′/(V q·ε∞·q) between any two polar modes. The table has the polar modes' frequencies in cm⁻¹, in order, without that field and for waves along each axis. A row needn't be one mode throughout, since the field mixes them.

| No field | q along x | q along y | q along z |
| --- | --- | --- | --- |
| 61.1 | 61.1 | 62.1 | 61.1 |
| 62.1 | 62.1 | 63.7 | 63.7 |
| 91.9 | 94.1 | 91.9 | 92.6 |
| 94.1 | 96.3 | 95.0 | 94.1 |
| 104.0 | 104.0 | 104.0 | 104.7 |
| 105.2 | 105.2 | 105.9 | 105.2 |
| 117.3 | 118.5 | 117.3 | 117.5 |
| 126.3 | 126.3 | 126.7 | 126.3 |
| 132.8 | 132.9 | 132.8 | 133.9 |
| 147.1 | 147.1 | 159.7 | 147.1 |
| 159.7 | 167.6 | 180.1 | 159.8 |
| 180.1 | 180.2 | 187.2 | 186.1 |
| 193.5 | 193.5 | 194.1 | 193.5 |
| 204.8 | 204.8 | 224.1 | 204.8 |
| 225.3 | 225.3 | 226.2 | 225.3 |
| 226.2 | 227.4 | 234.3 | 234.3 |
| 234.3 | 243.7 | 240.8 | 246.7 |
| 247.7 | 247.7 | 248.3 | 247.7 |
| 248.3 | 254.0 | 264.0 | 260.9 |
| 264.0 | 267.9 | 266.7 | 268.2 |
| 274.6 | 288.3 | 274.6 | 303.0 |
| 303.8 | 341.2 | 303.8 | 333.1 |
| 341.9 | 355.0 | 341.9 | 342.2 |
| 541.5 | 541.5 | 543.5 | 541.5 |
| 578.1 | 579.9 | 578.1 | 579.7 |
| 580.0 | 580.0 | 609.6 | 580.0 |
| 610.2 | 624.1 | 610.2 | 622.6 |

The Lyddane–Sachs–Teller relation checks the bookkeeping: the product of the squared frequencies with the field, over that without it, has to equal ε(0)/ε∞ along q. Along x the product is 2.308, and 6.025/2.611 = 2.308. Along y the product is 3.242, and 8.711/2.687 = 3.242. Along z the product is 2.458, and 6.360/2.588 = 2.458.

Over all directions the highest polar vibration reaches 635 cm⁻¹, against 610 without the field.

## Error bars

The response was calculated again on the same structure in HSE06, from a mesh of 3×3×2, to see how much rests on the functional. That run printed:

```
  ε∞ (high-frequency dielectric tensor):
        2.487923     0.000000     0.177687
        0.000000     2.567432    -0.000000
        0.177687    -0.000000     2.473731
  Born effective charges Z* (e; rows j = field, columns β = displacement):
    site 0:
        -1.35003   -0.00000    0.15141
        -0.00000   -1.34338   -0.00000
         0.08595   -0.00000   -1.23513
    site 1:
        -1.30422    0.00000    0.04142
         0.00000   -1.21529    0.00000
        -0.05132    0.00000   -1.54953
    site 2:
        -1.24849   -0.00000   -0.12140
        -0.00000   -1.41584    0.00000
        -0.20377    0.00000   -1.39843
    site 3:
        -1.24849   -0.00000   -0.12140
        -0.00000   -1.41584    0.00000
        -0.20377    0.00000   -1.39843
    site 4:
        -1.35003   -0.00000    0.15141
        -0.00000   -1.34338   -0.00000
         0.08595   -0.00000   -1.23513
    site 5:
        -0.97452   -0.41838   -0.28239
        -0.47614   -1.00572   -0.31550
        -0.27463   -0.28843   -0.89305
    site 6:
        -0.97452   -0.41838   -0.28239
        -0.47614   -1.00572   -0.31550
        -0.27463   -0.28843   -0.89305
    site 7:
        -0.88854    0.37015   -0.24377
         0.43853   -0.97444    0.33888
        -0.22036    0.28494   -0.80415
    site 8:
        -0.88854    0.37015   -0.24377
         0.43853   -0.97444    0.33888
        -0.22036    0.28494   -0.80415
    site 9:
        -0.97452    0.41838   -0.28239
         0.47614   -1.00572    0.31550
        -0.27463    0.28843   -0.89305
    site 10:
        -0.97452    0.41838   -0.28239
         0.47614   -1.00572    0.31550
        -0.27463    0.28843   -0.89305
    site 11:
        -1.30422    0.00000    0.04142
         0.00000   -1.21529    0.00000
        -0.05132    0.00000   -1.54953
    site 12:
        -0.88854   -0.37015   -0.24377
        -0.43853   -0.97444   -0.33888
        -0.22036   -0.28494   -0.80415
    site 13:
        -0.88854   -0.37015   -0.24377
        -0.43853   -0.97444   -0.33888
        -0.22036   -0.28494   -0.80415
    site 14:
         2.82329   -0.00000   -0.13472
        -0.00000    2.56228    0.00000
         0.04700   -0.00000    2.72235
    site 15:
         2.74113   -0.00000    0.08088
        -0.00000    2.58390   -0.00000
         0.28162   -0.00000    2.78529
    site 16:
         2.82329   -0.00000   -0.13472
        -0.00000    2.56228    0.00000
         0.04700   -0.00000    2.72235
    site 17:
         2.74113   -0.00000    0.08088
        -0.00000    2.58390   -0.00000
         0.28162   -0.00000    2.78529
    site 18:
         2.06445    0.00000    1.03474
         0.00000    2.78865   -0.00000
         0.83049   -0.00000    2.06984
    site 19:
         2.06445    0.00000    1.03474
         0.00000    2.78865   -0.00000
         0.83049   -0.00000    2.06984
  Z* charge neutrality: 1.343e-5 e pre-enforcement
```

Its mean ε∞ is 2.5097, and its Born charges differ from the first run's by at most 0.084 e.

The mean of ε∞ is 2.63 ± 0.01. Worked out again, it changes by 0.010 with ε∞ raised by the program's estimate of its error. With the field's response in HSE06 instead it is 2.51, which the error bar leaves out.

The mean static permittivity is 7.03 ± 0.35. Worked out again, it changes by 0.041 with every frequency raised by 0.43%, as the tests moved the first frozen mode, with its noise added in quadrature; by 0.346 with the Born charges raised by the program's estimate of their error; by 0.010 with ε∞ raised by the program's estimate of its error. In quadrature those give 0.349. With the field's response in HSE06 instead it is 6.89, which the error bar leaves out.

The error bars are numerical, and rounded up. They leave out the functional's own error, which is usually the larger, and all effects of temperature.

```
Our DFT code, r²SCAN, ε∞ and the Born charges: 20 atoms (C2/m at rest), 4×3×2 k-points, 500 eV, 114 s on 16 CPU threads (Intel(R) Xeon(R) Processor @ 2.30GHz)
Our DFT code, HSE06, ε∞ and the Born charges: 20 atoms (C2/m at rest), 3×3×2 k-points, 500 eV, 11.8 min on 16 CPU threads (Intel(R) Xeon(R) Processor)
```

## Limits

The static value is harmonic, at 0 K and fixed cell shape, and leaves out any conduction by ions or electrons.
